# Adsorption of small molecules: Sr3Y13Al4, polymorph F1

Sr3Y13Al4 is treated as an alloy, with no charges.

## Set-up

The slabs are cut from F1-1, the ordering of polymorph F1 that stands for the most weight at 300 K, 95%. Its indices are those of the surface energies.

The adsorption energy is E = E_both − E_slab − E_molecule, which is negative where the molecule binds. It bears on how the crystal takes to air, and on its use as a sensor or a catalyst.

The face is (001), on its best cut. It is in a slab of 80 atoms whose surface cell is 7.65 by 12.53 Å at 90.0°, with one molecule in it. The sites are searched in PET-MAD, an open machine-learned potential trained on r²SCAN, with the D3 dispersion correction added. In each try the molecule is turned at random, lowered at a random place until it touches, and relaxed together with 10 of the slab's atoms. Those over 4 Å under the top are held. Water is also started split, as OH and H. A molecule counts as split if its own bonds have changed. After each try the molecule is taken away and the face relaxed again. If that lies over 0.05 eV under the clean face, the molecule has also set off a change of the face, and E_slab is the changed face's energy. A try doesn't count if it gains over 6 eV, if it only swaps an H with the slab, or if the molecule or a piece of it ends over 4.5 Å from the slab.

## The search

PET-MAD returned −367.0530 eV for the clean slab, and the following for the molecules alone.

| Molecule | Energy (eV) | Bonds (Å) |
| --- | --- | --- |
| H₂O | −15.3019 | O–H 0.96, O–H 0.96 |
| CO₂ | −24.7570 | C–O 1.16, C–O 1.16 |
| CO | −16.0395 | O–C 1.13 |
| NH₃ | −20.7768 | N–H 1.01, N–H 1.01, N–H 1.01 |

### H₂O

The contacts are the shortest distance from each of the molecule's elements to the slab, and name the molecule's atom first. The height is its mean above the face's outermost atom.

| Started | Ended | Energy (eV) | E_slab (eV) | Adsorption energy (eV) | Its bonds (Å) | Closest contacts (Å) | Height (Å) | Face's largest move (Å) | Counts |
| --- | --- | --- | --- | --- | --- | --- | --- | --- | --- |
| split | split | −386.0868 | −367.0530 | −3.732 | O–H 0.96 | H–Y 2.23, O–Sr 2.44 | 0.18 | 2.40 | yes |
| split | split | −386.0850 | −367.0530 | −3.730 | O–H 0.96 | H–Y 2.24, O–Sr 2.44 | 0.20 | 2.24 | yes |
| split | split | −386.0028 | −367.0530 | −3.648 | O–H 0.96 | H–Sr 2.42, O–Sr 2.46 | 0.92 | 0.23 | yes |
| split | split | −386.0021 | −367.0530 | −3.647 | O–H 0.96 | H–Sr 2.43, O–Sr 2.46 | 0.93 | 0.24 | yes |
| split | split | −385.8857 | −367.0530 | −3.531 | O–H 0.96 | H–Sr 2.32, O–Sr 2.38 | 0.68 | 0.51 | yes |
| split | split | −385.8846 | −367.0530 | −3.530 | O–H 0.96 | H–Sr 2.32, O–Sr 2.38 | 0.69 | 0.57 | yes |
| split | split | −385.8844 | −367.0530 | −3.529 | O–H 0.96 | H–Sr 2.33, O–Sr 2.37 | 0.78 | 0.49 | yes |
| split | split | −385.8825 | −367.0530 | −3.528 | O–H 0.96 | H–Sr 2.33, O–Sr 2.38 | 0.67 | 0.57 | yes |
| split | split | −385.7412 | −367.0530 | −3.386 | O–H 0.97 | H–Y 2.28, O–Y 2.32 | −1.05 | 0.63 | yes |
| split | split | −385.7276 | −367.0530 | −3.373 | O–H 0.96 | H–Sr 2.38, O–Sr 2.46 | 0.56 | 0.98 | yes |
| split | split | −385.7245 | −367.0530 | −3.370 | O–H 0.96 | H–Sr 2.42, O–Sr 2.46 | 0.58 | 0.68 | yes |
| split | split | −385.7225 | −367.0530 | −3.368 | O–H 0.97 | O–Y 2.27, H–Sr 2.31 | −0.55 | 0.58 | yes |
| split | split | −385.7139 | −367.0530 | −3.359 | O–H 0.96 | H–Sr 2.38, O–Sr 2.45 | 0.52 | 0.67 | yes |
| split | split | −385.5422 | −367.0530 | −3.187 | O–H 0.96 | O–Sr 2.34, H–Sr 2.41 | 0.99 | 0.52 | yes |
| whole | whole | −383.2164 | −367.0530 | −0.861 | O–H 0.97, O–H 1.07 | O–Sr 2.55, H–Sr 2.74 | 0.66 | 0.23 | yes |
| whole | whole | −383.2146 | −367.0530 | −0.860 | O–H 0.97, O–H 1.06 | O–Sr 2.57, H–Sr 2.78 | 0.74 | 0.21 | yes |
| whole | whole | −383.2014 | −367.0530 | −0.846 | O–H 0.97, O–H 1.07 | O–Sr 2.55, H–Sr 2.69 | 1.07 | 0.23 | yes |
| whole | whole | −383.2013 | −367.0530 | −0.846 | O–H 0.97, O–H 1.06 | O–Sr 2.56, H–Sr 2.71 | 1.10 | 0.25 | yes |
| whole | whole | −383.1021 | −367.0530 | −0.747 | O–H 0.97, O–H 1.01 | O–Sr 2.62, H–Sr 2.87 | 0.33 | 0.29 | yes |
| whole | whole | −383.0763 | −367.0530 | −0.721 | O–H 0.97, O–H 1.00 | O–Sr 2.60, H–Sr 2.90 | 1.97 | 0.16 | yes |
| whole | whole | −383.0447 | −367.0530 | −0.690 | O–H 0.97, O–H 0.97 | O–Sr 2.51, H–Sr 3.09 | 1.68 | 0.16 | yes |
| whole | whole | −383.0425 | −367.0530 | −0.688 | O–H 0.97, O–H 0.97 | O–Sr 2.52, H–Sr 3.06 | 1.79 | 0.19 | yes |
| whole | whole | −383.0422 | −367.0530 | −0.687 | O–H 0.97, O–H 0.99 | O–Sr 2.62, H–Sr 3.05 | 1.03 | 0.31 | yes |
| whole | whole | −382.9982 | −367.0530 | −0.643 | O–H 0.98, O–H 0.98 | O–Sr 2.60, H–Sr 3.09 | 1.48 | 0.36 | yes |
| whole | whole | −382.9422 | −367.0530 | −0.587 | O–H 0.97, O–H 0.98 | O–Sr 2.52, H–Sr 2.95 | 1.97 | 0.19 | yes |
| whole | whole | −382.9404 | −367.0530 | −0.585 | O–H 0.97, O–H 0.98 | O–Sr 2.51, H–Sr 3.08 | 1.81 | 0.40 | yes |
| whole | whole | −382.9268 | −367.0530 | −0.572 | O–H 0.97, O–H 0.97 | O–Sr 2.53, H–Sr 3.00 | 2.46 | 0.37 | yes |
| whole | whole | −382.8956 | −367.0530 | −0.541 | O–H 0.97, O–H 0.99 | O–Sr 2.52, H–Sr 2.84 | 0.55 | 0.21 | yes |

### CO₂

| Started | Ended | Energy (eV) | E_slab (eV) | Adsorption energy (eV) | Its bonds (Å) | Closest contacts (Å) | Height (Å) | Face's largest move (Å) | Counts |
| --- | --- | --- | --- | --- | --- | --- | --- | --- | --- |
| whole | whole | −395.4071 | −367.0530 | −3.597 | C–O 1.29, C–O 1.31 | O–Sr 2.38, C–Sr 2.66 | 0.56 | 2.23 | yes |
| whole | whole | −395.3875 | −367.0530 | −3.577 | C–O 1.29, C–O 1.31 | O–Sr 2.38, C–Sr 2.66 | 0.54 | 2.24 | yes |
| whole | whole | −395.3837 | −367.0530 | −3.574 | C–O 1.29, C–O 1.31 | O–Sr 2.37, C–Sr 2.67 | 0.55 | 2.18 | yes |
| whole | whole | −395.3777 | −367.0530 | −3.568 | C–O 1.29, C–O 1.31 | O–Sr 2.38, C–Sr 2.64 | 0.53 | 2.25 | yes |
| whole | whole | −395.2974 | −367.0530 | −3.487 | C–O 1.30, C–O 1.31 | O–Sr 2.37, C–Sr 2.70 | 0.55 | 1.60 | yes |
| whole | whole | −395.2939 | −367.0530 | −3.484 | C–O 1.30, C–O 1.31 | O–Sr 2.40, C–Sr 2.63 | 0.53 | 0.66 | yes |
| whole | whole | −395.2216 | −367.0530 | −3.412 | C–O 1.29, C–O 1.30 | O–Sr 2.37, C–Sr 2.63 | 0.55 | 0.64 | yes |
| whole | whole | −395.2203 | −367.0530 | −3.410 | C–O 1.28, C–O 1.30 | O–Sr 2.38, C–Sr 2.61 | 0.55 | 0.62 | yes |
| whole | whole | −395.1627 | −367.0530 | −3.353 | C–O 1.29, C–O 1.31 | O–Sr 2.39, C–Sr 2.62 | 0.47 | 0.52 | yes |
| whole | whole | −395.1131 | −367.0530 | −3.303 | C–O 1.29, C–O 1.29 | O–Sr 2.40, C–Sr 2.59 | 0.58 | 0.30 | yes |
| whole | whole | −394.6668 | −367.0530 | −2.857 | C–O 1.27, C–O 1.38 | O–Y 2.20, C–Sr 2.66 | −0.11 | 0.81 | yes |
| whole | whole | −392.1629 | −367.0530 | −0.353 | C–O 1.16, C–O 1.17 | O–Sr 5.89, C–Sr 6.64 | 6.63 | 0.10 | no: it left the face |
| whole | whole | −392.0360 | −367.0530 | −0.226 | C–O 1.22, C–O 1.25 | O–Sr 2.55, C–Sr 3.41 | 2.52 | 0.38 | yes, though still falling |
| whole | whole | −391.7951 | −367.0530 | 0.015 | C–O 1.16, C–O 1.18 | O–Sr 2.83, C–Sr 3.68 | 1.75 | 0.17 | yes, though still falling |

### CO

| Started | Ended | Energy (eV) | E_slab (eV) | Adsorption energy (eV) | Its bonds (Å) | Closest contacts (Å) | Height (Å) | Face's largest move (Å) | Counts |
| --- | --- | --- | --- | --- | --- | --- | --- | --- | --- |
| whole | whole | −386.8080 | −367.0530 | −3.716 | O–C 1.43 | C–Y 2.28, O–Y 2.32 | −1.73 | 1.42 | yes, though still falling |
| whole | whole | −386.6887 | −367.0530 | −3.596 | O–C 1.40 | C–Y 2.21, O–Sr 2.54 | −0.80 | 3.32 | yes |
| whole | whole | −386.0754 | −367.0530 | −2.983 | O–C 1.42 | C–Sr 2.36, O–Y 2.36 | −1.20 | 0.55 | yes |
| whole | whole | −385.1486 | −367.0530 | −2.056 | O–C 1.34 | O–Sr 2.33, C–Sr 2.62 | 0.02 | 0.30 | yes, though still falling |
| whole | whole | −385.0885 | −367.0530 | −1.996 | O–C 1.32 | O–Sr 2.34, C–Sr 2.48 | −0.13 | 0.55 | yes, though still falling |
| whole | whole | −385.0646 | −367.0530 | −1.972 | O–C 1.30 | O–Sr 2.38, C–Sr 2.53 | −0.02 | 0.45 | yes, though still falling |
| whole | whole | −384.9537 | −367.0530 | −1.861 | O–C 1.33 | O–Sr 2.34, C–Sr 2.48 | −0.87 | 0.82 | yes, though still falling |
| whole | whole | −384.9202 | −367.0530 | −1.828 | O–C 1.29 | O–Sr 2.38, C–Sr 2.55 | 0.20 | 1.68 | yes |
| whole | whole | −384.5940 | −367.0530 | −1.502 | O–C 1.26 | O–Sr 2.44, C–Sr 2.46 | 0.67 | 0.28 | yes |
| whole | whole | −384.5835 | −367.0530 | −1.491 | O–C 1.26 | O–Sr 2.46, C–Sr 2.47 | 1.06 | 0.17 | yes |
| whole | whole | −384.4916 | −367.0530 | −1.399 | O–C 1.25 | C–Sr 2.47, O–Sr 2.48 | 0.57 | 0.25 | yes, though still falling |
| whole | whole | −384.0546 | −367.0530 | −0.962 | O–C 1.21 | O–Sr 2.46, C–Sr 2.62 | 0.68 | 0.67 | yes, though still falling |
| whole | whole | −383.8351 | −367.0530 | −0.743 | O–C 1.21 | C–Sr 2.54, O–Sr 2.60 | 0.43 | 0.39 | yes, though still falling |
| whole | whole | −383.7544 | −367.0530 | −0.662 | O–C 1.16 | C–Sr 2.64, O–Sr 3.60 | 1.76 | 0.36 | yes |

### NH₃

| Started | Ended | Energy (eV) | E_slab (eV) | Adsorption energy (eV) | Its bonds (Å) | Closest contacts (Å) | Height (Å) | Face's largest move (Å) | Counts |
| --- | --- | --- | --- | --- | --- | --- | --- | --- | --- |
| whole | whole | −388.4984 | −367.0530 | −0.669 | N–H 1.01, N–H 1.01, N–H 1.02 | N–Sr 2.68, H–Sr 3.11 | 2.64 | 0.19 | yes |
| whole | whole | −388.4902 | −367.0530 | −0.660 | N–H 1.01, N–H 1.01, N–H 1.01 | N–Sr 2.70, H–Sr 3.17 | 2.78 | 0.18 | yes |
| whole | whole | −388.4835 | −367.0530 | −0.654 | N–H 1.01, N–H 1.01, N–H 1.01 | N–Sr 2.70, H–Sr 3.18 | 2.74 | 0.20 | yes |
| whole | whole | −388.4832 | −367.0530 | −0.653 | N–H 1.01, N–H 1.01, N–H 1.01 | N–Sr 2.68, H–Sr 3.16 | 2.76 | 0.13 | yes |
| whole | whole | −388.4513 | −367.0530 | −0.622 | N–H 1.01, N–H 1.01, N–H 1.02 | N–Sr 2.66, H–Sr 3.08 | 2.77 | 0.31 | yes |
| whole | whole | −388.4458 | −367.0530 | −0.616 | N–H 1.01, N–H 1.01, N–H 1.01 | N–Sr 2.67, H–Sr 3.12 | 2.82 | 0.34 | yes |
| whole | whole | −388.4255 | −367.0530 | −0.596 | N–H 1.01, N–H 1.01, N–H 1.02 | N–Sr 2.68, H–Sr 3.13 | 2.70 | 0.37 | yes |
| whole | whole | −388.4210 | −367.0530 | −0.591 | N–H 1.01, N–H 1.01, N–H 1.02 | N–Sr 2.70, H–Sr 3.13 | 1.78 | 0.14 | yes |
| whole | whole | −388.3816 | −367.0530 | −0.552 | N–H 1.01, N–H 1.01, N–H 1.02 | N–Sr 2.69, H–Sr 3.09 | 1.29 | 0.26 | yes |
| whole | whole | −388.3598 | −367.0530 | −0.530 | N–H 1.01, N–H 1.01, N–H 1.01 | N–Sr 2.68, H–Sr 3.14 | 2.04 | 0.17 | yes |
| whole | whole | −388.3552 | −367.0530 | −0.525 | N–H 1.01, N–H 1.01, N–H 1.01 | N–Sr 2.70, H–Sr 3.17 | 2.01 | 0.16 | yes |
| whole | whole | −388.3485 | −367.0530 | −0.519 | N–H 1.01, N–H 1.01, N–H 1.01 | N–Sr 2.68, H–Sr 3.16 | 1.87 | 0.20 | yes |
| whole | whole | −388.3276 | −367.0530 | −0.498 | N–H 1.01, N–H 1.01, N–H 1.01 | N–Sr 2.67, H–Sr 3.14 | 2.03 | 0.44 | yes |
| whole | whole | −388.0073 | −367.0530 | −0.178 | N–H 1.01, N–H 1.01, N–H 1.01 | H–Sr 2.91, N–Sr 3.02 | 1.58 | 0.10 | yes |

For the most strongly bound try, H₂O, split, E = −386.0868 − (−367.0530) − (−15.3019) = −3.732 eV. The whole search took 7 minutes on a machine with 60 CPU cores.

## Result

| Molecule | PET-MAD (eV) | Closest contacts (Å) |
| --- | --- | --- |
| H₂O, split | −3.73 | H–Y 2.23, O–Sr 2.44 |
| CO | −3.72 or lower | C–Y 2.28, O–Y 2.32 |
| CO₂ | −3.60 | O–Sr 2.38, C–Sr 2.66 |
| H₂O | −0.86 | O–Sr 2.55, H–Sr 2.74 |
| NH₃ | −0.67 | N–Sr 2.68, H–Sr 3.11 |

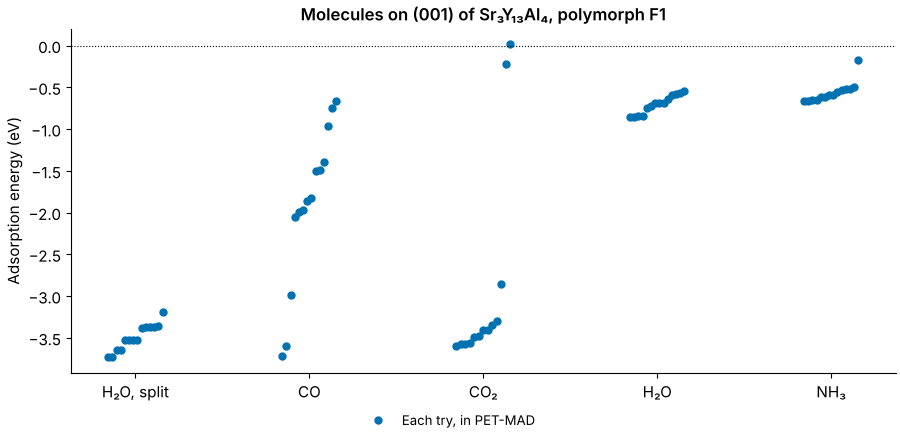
The adsorption energy at the end of each try that counts. Below zero the molecule is bound.

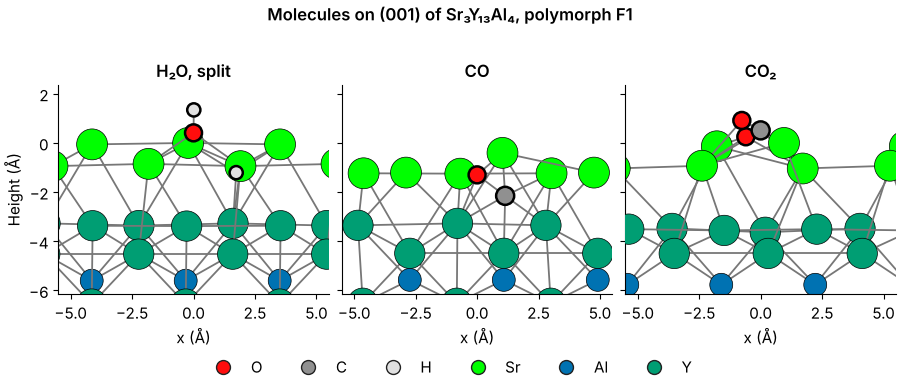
The geometries of the most strongly bound molecules in PET-MAD, seen along y, with a slice of the slab 7.2 Å deep. The molecule's atoms have heavy outlines and are drawn in front, and heights are from the face's outermost atom, which can lie outside the slice.

## Limits

These are static energies at 0 K for one molecule in each cell, with no zero-point energy or entropy. No barrier to splitting was calculated, and a search from random starts can miss the lowest site. Molecules with a spin, such as O₂, were left out, as PET-MAD has none. A try of CO₂ that ended 5.9 Å from the slab still has −0.35 eV, so PET-MAD probably overbinds this molecule by about that much. The lowest try of CO hadn't finished relaxing, so its energy is an upper bound in PET-MAD. Under H₂O, split, an atom of the face moves 2.4 Å. Under CO an atom of the face moves 1.4 Å. Under CO₂ an atom of the face moves 2.2 Å. No try has a value in DFT, so these have no error bar.

Further known sources of error: an incomplete relaxation.
